# Phonon polaritons: SmMgScInF11, polymorph F1

The nominal charges in SmMgScInF11 are Sm +3, Mg +2, Sc +3, In +3 and F -1.

The state of this polymorph that was run is F1-1.

The modes are from r²SCAN+rVV10, and the response to a field from r²SCAN, in our DFT code. The log of the vibrations tells of the 4f electrons.

Light and a polar vibration of the same frequency mix into a phonon polariton. Its wave vector is k = 2πν√ε(ν), where ε(ν) is ε∞ plus each mode's S/(ν₀² − ν²). The strengths S follow from the Born charges and the modes, and are printed in the log of the infrared spectrum.

With ε∞ of 2.303, 2.321 and 2.349 along x, y and z, and without damping, these give the following. A dash marks a negative permittivity, at which no wave travels. Only the diagonal is used, which is approximate in a crystal of this low symmetry.

| cm⁻¹ | ε xx | ε yy | ε zz | k/2π along x, y, z's fields (cm⁻¹) |
| --- | --- | --- | --- | --- |
| 10.4 | 8.52 | 8.56 | 6.62 | 30 30 27 |
| 20.4 | 8.61 | 8.63 | 6.66 | 60 60 53 |
| 30.4 | 8.77 | 8.76 | 6.72 | 90 90 79 |
| 40.4 | 9.02 | 8.97 | 6.81 | 121 121 105 |
| 50.4 | 9.53 | 9.38 | 6.96 | 156 154 133 |
| 60.4 | -0.45 | 8.24 | 6.36 | – 173 152 |
| 70.4 | 9.87 | 10.03 | 7.41 | 221 223 192 |
| 80.4 | 12.26 | 12.11 | 8.23 | 282 280 231 |
| 90.4 | 4.85 | 8.39 | 6.43 | 199 262 229 |
| 100.4 | 10.19 | 11.57 | 9.90 | 320 341 316 |
| 110.4 | 11.63 | 14.65 | 30.03 | 376 423 605 |
| 120.4 | 17.86 | 10.19 | 6.73 | 509 384 312 |
| 130.4 | 27.65 | 5.90 | 7.89 | 686 317 366 |
| 140.4 | 13.37 | -11.92 | 9.02 | 513 – 422 |
| 150.4 | 54.55 | -1.99 | 8.27 | 1111 – 432 |
| 160.4 | -5.48 | 17.19 | 10.95 | – 665 531 |
| 170.4 | -115.21 | -3.15 | -51.89 | – – – |
| 180.4 | -3.25 | 29.27 | 5.77 | – 976 433 |
| 190.4 | -12.73 | -8.08 | -65.64 | – – – |
| 200.4 | -20.58 | 7.81 | -15.85 | – 560 – |
| 210.4 | 14.95 | 0.51 | 20.42 | 813 150 951 |
| 220.4 | -0.74 | 16.79 | 5.06 | – 903 496 |
| 230.4 | 0.10 | 2.32 | -3.97 | 72 351 – |
| 240.4 | 1.29 | -18.13 | 6.65 | 273 – 620 |
| 250.4 | 2.42 | -0.45 | -50.96 | 389 – – |
| 260.4 | 3.62 | 2.75 | -42.80 | 496 432 – |
| 270.4 | 5.23 | 5.72 | -0.76 | 618 647 – |
| 280.4 | 11.80 | -30.16 | 11.16 | 963 – 937 |
| 290.4 | 2.47 | 3.17 | 4.87 | 456 517 641 |
| 300.4 | 8.08 | 9.88 | 30.37 | 854 944 1656 |
| 310.4 | 7.28 | -3.18 | -5.29 | 838 – – |
| 320.4 | 13.34 | 0.53 | -0.45 | 1170 233 – |
| 330.4 | -118.56 | 0.69 | -2.74 | – 274 – |
| 340.4 | -1.92 | 4.62 | 2.01 | – 732 482 |
| 350.4 | 6.94 | 6.83 | 4.10 | 923 916 710 |
| 360.4 | 12.81 | 6.40 | 10.90 | 1290 912 1190 |
| 370.4 | -51.95 | -10.63 | -10.24 | – – – |
| 380.4 | -1.00 | 36.16 | 1.24 | – 2287 424 |
| 390.4 | 5.51 | 520.27 | 3.06 | 916 8905 683 |
| 400.4 | 14.58 | -26.98 | 14.15 | 1529 – 1506 |
| 410.4 | 195.00 | -6.23 | 7.15 | 5731 – 1097 |
| 420.4 | -11.41 | -3.18 | -1.59 | – – – |
| 430.4 | -4.21 | 0.15 | 2.04 | – 167 615 |
| 440.4 | -1.43 | 7.11 | 2.31 | – 1174 669 |
| 450.4 | -4.10 | -10.81 | 3.34 | – – 823 |
| 460.4 | 0.16 | -3.48 | 4.65 | 182 – 992 |
| 470.4 | -1.77 | -0.55 | 2.51 | – – 745 |
| 480.4 | 6.05 | 0.28 | 7.23 | 1182 252 1291 |
| 490.4 | -1.91 | 12.34 | 4.05 | – 1723 987 |
| 500.4 | 0.40 | -2.91 | 6.03 | 318 – 1228 |
| 510.4 | 7.22 | -0.49 | 10.58 | 1371 – 1661 |
| 520.4 | -3.00 | -7.94 | 9.67 | – – 1618 |
| 530.4 | -0.60 | -0.90 | 26.83 | – – 2747 |
| 540.4 | -1.44 | -1.22 | -26.98 | – – – |
| 550.4 | -0.48 | 0.29 | -6.21 | – 298 – |
| 560.4 | -0.05 | 0.02 | -1.58 | – 79 – |
| 570.4 | -7.26 | 0.58 | -10.76 | – 433 – |
| 580.4 | 0.30 | 7.67 | 26.70 | 317 1607 2999 |
| 590.4 | 0.49 | -0.36 | -4.95 | 414 – – |
| 600.4 | 0.71 | 0.60 | -1.30 | 507 465 – |
| 610.4 | 1.08 | 0.20 | 1.51 | 634 271 750 |
| 620.4 | -2.34 | 0.42 | -21.80 | – 404 – |
| 630.4 | 0.46 | 0.57 | -2.95 | 427 476 – |
| 640.4 | 0.70 | 0.68 | -1.50 | 537 530 – |
| 650.4 | 0.84 | 0.78 | -0.84 | 595 575 – |
| 660.4 | 0.93 | 0.86 | -0.43 | 638 614 – |
| 670.4 | 1.01 | 0.94 | -0.13 | 674 650 – |
| 680.4 | 1.08 | 1.01 | 0.10 | 707 682 217 |
| 690.4 | 1.14 | 1.07 | 0.29 | 737 713 370 |
| 700.4 | 1.19 | 1.12 | 0.44 | 765 742 465 |
| 710.4 | 1.24 | 1.17 | 0.57 | 791 769 538 |
| 720.4 | 1.28 | 1.22 | 0.69 | 817 796 597 |
| 730.4 | 1.33 | 1.26 | 0.79 | 841 821 648 |
| 740.4 | 1.36 | 1.30 | 0.87 | 865 846 692 |
| 750.4 | 1.40 | 1.34 | 0.95 | 888 869 733 |
| 760.4 | 1.43 | 1.38 | 1.02 | 910 893 770 |
| 770.4 | 1.46 | 1.41 | 1.09 | 932 915 804 |
| 780.4 | 1.49 | 1.44 | 1.15 | 953 937 836 |
| 790.4 | 1.52 | 1.47 | 1.20 | 974 959 866 |
| 800.4 | 1.55 | 1.50 | 1.25 | 995 980 895 |
| 810.4 | 1.57 | 1.53 | 1.30 | 1015 1001 923 |
| 820.4 | 1.59 | 1.55 | 1.34 | 1036 1022 949 |
| 830.4 | 1.62 | 1.58 | 1.38 | 1055 1042 975 |
| 840.4 | 1.64 | 1.60 | 1.41 | 1075 1062 1000 |

Where some of the whole tensor's principal values are negative and others positive the crystal is hyperbolic, and guides light on cones. These are the ranges over which the number of negative values stays the same, leaving out those narrower than 3 cm⁻¹:

| From (cm⁻¹) | To (cm⁻¹) | Signs |
| --- | --- | --- |
| 138 | 142 | one principal value negative |
| 156 | 161 | one principal value negative |
| 171 | 175 | one principal value negative |
| 178 | 182 | one principal value negative |
| 190 | 193 | two negative |
| 199 | 203 | one principal value negative |
| 211 | 221 | one principal value negative |
| 223 | 227 | one principal value negative |
| 239 | 244 | one principal value negative |
| 246 | 250 | one principal value negative |
| 260 | 272 | one principal value negative |
| 306 | 313 | two negative |
| 313 | 319 | one principal value negative |
| 320 | 324 | one principal value negative |
| 330 | 336 | one principal value negative |
| 336 | 344 | one principal value negative |
| 353 | 357 | one principal value negative |
| 363 | 366 | one principal value negative |
| 371 | 374 | one principal value negative |
| 376 | 381 | one principal value negative |
| 381 | 386 | one principal value negative |
| 391 | 396 | one principal value negative |
| 396 | 401 | one principal value negative |
| 401 | 406 | two negative |
| 406 | 411 | one principal value negative |
| 411 | 417 | two negative |
| 418 | 421 | all three negative |
| 421 | 430 | two negative |
| 430 | 436 | one principal value negative |
| 438 | 444 | one principal value negative |
| 448 | 460 | two negative |
| 460 | 467 | one principal value negative |
| 467 | 471 | two negative |
| 471 | 479 | two negative |
| 483 | 492 | one principal value negative |
| 492 | 501 | two negative |
| 501 | 512 | one principal value negative |
| 513 | 519 | one principal value negative |
| 519 | 533 | two negative |
| 536 | 550 | all three negative |
| 553 | 560 | two negative |
| 560 | 566 | one principal value negative |
| 570 | 576 | one principal value negative |
| 582 | 595 | two negative |
| 595 | 602 | one principal value negative |
| 602 | 606 | two negative |
| 619 | 678 | one principal value negative |

A flat face binds a surface polariton near where ε rises through −1, and a small sphere resonates where it rises through −2. Taking each axis as if it were isotropic, and leaving out crossings that lie within 1 cm⁻¹ of a mode with strength along that axis:

| Axis | ε = −1 (cm⁻¹) | ε = −2 (cm⁻¹) |
| --- | --- | --- |
| x | 89, 162, 183, 191, 204, 207, 220, 229, 288, 341, 354, 364, 380, 397, 402, 442, 456, 472, 494, 528, 543, 621 | 88, 162, 182, 191, 204, 207, 218, 288, 340, 354, 364, 379, 397, 402, 453, 470, 490, 523, 539, 621 |
| y | 130, 142, 151, 155, 171, 186, 193, 196, 209, 223, 229, 244, 249, 284, 312, 330, 371, 376, 396, 427, 470, 475, 508, 530, 542, 586 | 130, 142, 150, 155, 171, 186, 193, 196, 208, 223, 229, 244, 248, 284, 311, 329, 371, 376, 396, 424, 466, 503, 525, 538, 584 |
| z | 112, 172, 177, 193, 203, 214, 231, 254, 270, 318, 331, 366, 374, 404, 421, 468, 484, 562, 602, 647 | 172, 177, 192, 203, 214, 231, 253, 268, 365, 373, 403, 420, 468, 484, 559, 598, 636 |

With a break of under 0.5 cm⁻¹ taken as none, the widest band in which ε is under −1 is 417.5–441.8 cm⁻¹ along x, 397.9–427.1 cm⁻¹ along y and 619.1–647.4 cm⁻¹ along z. Such a band can end within 1 cm⁻¹ of a mode, and so at a crossing that the table leaves out.

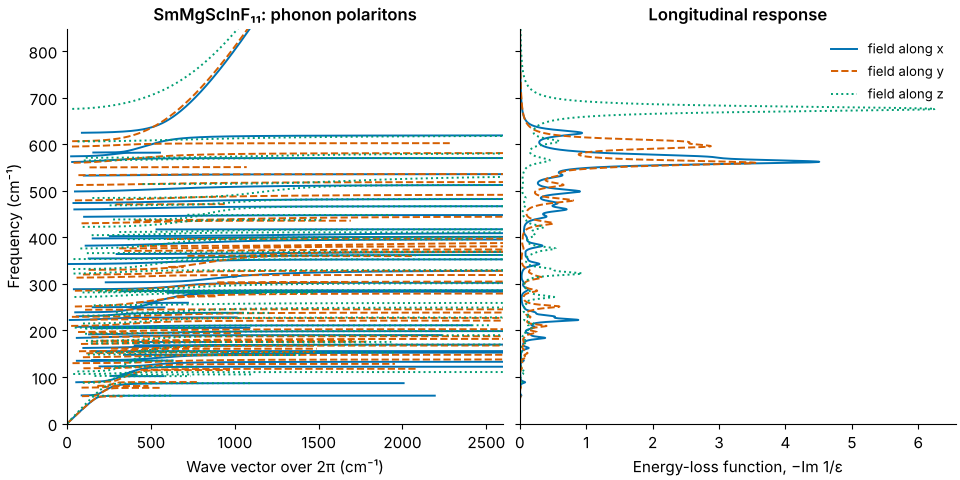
Left: the dispersion of light in polymorph F1 of SmMgScInF11, without damping, for a field along each Cartesian axis. No wave travels where a curve is missing. Right: the energy-loss function with the assumed widths, which peaks at the longitudinal frequencies.

The widest ranges over which it is hyperbolic without a break, on a grid with steps of 0.14 cm⁻¹, are 619–678, 446–480 and 483–512 cm⁻¹.
